# The orderings of KRbTlP3O9 on framework F4

The nominal charges in KRbTlP3O9 are K +1, Rb +1, Tl +1, P +5 and O -2. This lists ways in which its elements can be arranged on one framework, each relaxed, atoms and cell together. These energies come from a learned interatomic potential, not from DFT, and are for static structures at zero pressure.

Framework F4 was taken from state S2526. In its cell of 45 atoms, K, Rb and Tl share sites, which gives 1680 arrangements. With the shared sites taken as alike it has space group P1, and 1 symmetry operations map the cell on itself. Symmetry leaves 1680 distinct ones, and all were relaxed. In 182 the atoms left the framework as they relaxed.

The mean cell, in Å and degrees: a 5.938, b 10.385, c 13.255, α 103.0, β 81.3, γ 84.7
Its other atoms, in fractional coordinates:
P 0.918 0.584 0.489
P 0.594 0.426 0.867
P 0.873 0.173 0.839
P 0.057 0.428 0.268
P 0.005 0.905 0.724
P 0.004 0.113 0.480
P 0.093 0.837 0.494
P 0.154 0.833 0.127
P 0.129 0.146 0.264
O 0.044 0.075 0.170
O 0.810 0.839 0.721
O 0.798 0.208 0.532
O 0.182 0.818 0.013
O 0.702 0.564 0.551
O 0.546 0.427 0.982
O 0.075 0.228 0.854
O 0.296 0.798 0.413
O 0.304 0.438 0.266
O 0.906 0.742 0.492
O 0.387 0.449 0.818
O 0.780 0.507 0.838
O 0.935 0.056 0.736
O 0.997 0.291 0.302
O 0.234 0.132 0.506
O 0.762 0.120 0.918
O 0.143 0.536 0.510
O 0.705 0.270 0.805
O 0.899 0.532 0.366
O 0.356 0.842 0.177
O 0.937 0.968 0.493
O 0.018 0.083 0.355
O 0.166 0.891 0.791
O 0.157 0.865 0.606
O 0.950 0.791 0.180
O 0.949 0.435 0.176
O 0.376 0.150 0.260
The shared sites:
1 0.654 0.257 0.111
2 0.482 0.091 0.664
3 0.050 0.520 0.987
4 0.505 0.682 0.758
5 0.291 0.036 0.958
6 0.554 0.623 0.210
7 0.602 0.951 0.319
8 0.508 0.361 0.435
9 0.095 0.403 0.686

Each line gives the elements on the shared sites in that order, the space group before relaxing if it isn't P1, the number of arrangements that symmetry makes the same as this one, the relaxed volume in Å³/atom, and the energy in meV per atom above the lowest state of KRbTlP3O9 that the search found. These are the 100 lowest of the 1680, in no order.

Tl Rb K K Tl K Rb Rb Tl, ×1, 16.98, +60.7
Tl K K Rb Tl K Rb Rb Tl, ×1, 16.94, +59.9
K Tl Rb K Tl K Rb Rb Tl, ×1, 17.04, +61.1
Tl Rb Rb Tl Tl K K Rb K, ×1, 17.08, +61.4
Rb K Tl K Rb Tl Tl K Rb, ×1, 16.79, +60.9, left the framework
Rb Tl Rb Tl Tl Rb K K K, ×1, 16.87, +60.9, left the framework
Tl K Tl Rb Tl K Rb K Rb, ×1, 16.87, +61.1
Tl Tl K K Tl K Rb Rb Rb, ×1, 16.89, +60.7
Rb K K Rb Tl Tl Tl K Rb, ×1, 16.75, +62.0
Rb K K Rb Tl K Rb Tl Tl, ×1, 16.94, +62.0
Tl Rb K Tl Tl Rb K Rb K, ×1, 16.96, +61.9
K K K Rb Tl Tl Tl Rb Rb, ×1, 16.91, +61.6
Tl K K Tl Tl K Rb Rb Rb, ×1, 16.84, +62.1
K Rb K K Tl Tl Tl Rb Rb, ×1, 16.99, +61.5
Tl K Rb Rb Tl K Tl K Rb, ×1, 17.01, +59.8
K Rb Tl K Tl K Tl Rb Rb, ×1, 17.15, +57.8
Tl Rb K Rb Tl K Tl Rb K, ×1, 16.97, +58.1
K K Tl Rb Tl K Tl Rb Rb, ×1, 17.05, +59.5
Tl Rb Rb K Tl K Tl K Rb, ×1, 17.01, +58.4
Rb K Tl Rb Tl K Tl K Rb, ×1, 16.93, +60.9
Tl K Rb K Tl Tl Rb Rb K, ×1, 16.93, +62.2
Tl K K Rb Tl Tl Rb K Rb, ×1, 16.89, +62.0
Rb Tl K K Tl K Tl Rb Rb, ×1, 16.90, +61.9
Rb Rb Tl K Tl K Tl K Rb, ×1, 16.97, +59.9
Rb Rb K K Tl K Tl Rb Tl, ×1, 16.97, +59.4
Tl Rb K K Tl Rb Tl K Rb, ×1, 16.98, +61.8
Tl K Rb K Tl Rb Tl Rb K, ×1, 17.05, +62.1
Tl K K Rb Tl Rb Tl K Rb, ×1, 16.93, +61.4
Rb K K Rb Tl K Tl Rb Tl, ×1, 16.94, +60.0
Tl K K Rb Tl Tl Rb Rb K, ×1, 16.84, +61.0
Rb Rb Tl K Tl K Tl Rb K, ×1, 16.92, +60.7
Rb K Tl Rb Tl K Tl Rb K, ×1, 16.97, +61.2
Tl Rb K K Tl Tl Rb Rb K, ×1, 16.84, +61.0
Tl Rb Rb K Tl K Tl Rb K, ×1, 16.93, +57.7
Tl Rb K Rb Tl K Tl K Rb, ×1, 17.14, +58.7
Tl K Rb Rb Tl K Tl Rb K, ×1, 16.95, +59.5
Tl K K Rb Tl Rb Tl Rb K, ×1, 16.93, +61.4
Rb K Rb K Tl K Tl Rb Tl, ×1, 16.92, +59.6
K K Tl K Tl Rb Tl Rb Rb, ×1, 16.97, +61.9
Tl Rb K K Tl Rb Tl Rb K, ×1, 16.93, +61.8
K Rb Rb Rb Tl K Tl K Tl, ×1, 17.25, +59.0
Rb K Tl K Tl K Rb Rb Tl, ×1, 16.90, +60.4
K Rb Tl Rb Tl K Rb K Tl, ×1, 17.19, +60.4
K Tl K Rb Tl K Rb Rb Tl, ×1, 17.07, +62.1
Tl K Rb K Tl K Rb Rb Tl, ×1, 16.88, +59.3
Tl Rb Tl K Tl K Rb Rb K, ×1, 16.94, +61.0
Rb K Rb K Tl K Rb Tl Tl, ×1, 16.93, +61.6
Rb K K Rb Tl Tl Tl Rb K, ×1, 16.87, +61.9
Rb Rb K K Tl Tl Tl Rb K, ×1, 16.87, +61.8
Tl K Tl Rb Tl K Rb Rb K, ×1, 16.94, +61.6
Rb K Rb Rb Tl K Tl K Tl, ×1, 17.03, +60.5
K K K Rb Tl Tl Rb Rb Tl, ×1, 16.95, +61.9
Tl Rb K Rb Tl Rb Tl K K, ×1, 16.89, +62.2
K K Tl Rb Tl Rb Tl K Rb, ×1, 16.94, +62.1
K Rb K K Tl Tl Rb Rb Tl, ×1, 17.05, +62.2
Rb Rb Rb K Tl K Tl K Tl, ×1, 17.09, +60.5
K Rb Rb K Tl K Tl Rb Tl, ×1, 17.14, +57.8
K K Rb Rb Tl K Tl Rb Tl, ×1, 17.15, +59.2
K K K Rb Tl Rb Tl Rb Tl, ×1, 17.01, +61.7
K Rb K K Tl Rb Tl Rb Tl, ×1, 17.08, +61.7
Tl Rb K K Tl K Tl Rb Rb, ×1, 17.00, +57.2
Tl Rb Rb Rb Tl K Tl K K, ×1, 16.99, +59.6
K Rb Tl Rb Tl K Tl Rb K, ×1, 17.06, +59.8
K Tl Rb K Tl K Tl Rb Rb, ×1, 17.14, +61.1
Tl K K Rb Tl K Tl Rb Rb, ×1, 16.93, +58.6
K Rb K Rb Tl Tl Tl Rb K, ×1, 16.92, +61.3
K Rb Rb K Tl K Rb Tl Tl, ×1, 17.02, +60.7
Tl K Rb Rb Tl K K Rb Tl, ×1, 17.04, +61.6
K Rb Rb K Tl Tl Tl K Rb, ×1, 17.07, +62.1
Tl Rb Rb K Tl K K Rb Tl, ×1, 17.14, +62.0
Tl Rb Rb Tl Tl Rb K K K, ×1, 17.44, +62.1, left the framework
K K Rb Rb Tl K Rb Tl Tl, ×1, 17.11, +61.4
Tl Tl K Rb Tl K Rb Rb K, ×1, 16.90, +61.2
Tl Tl Rb K Tl K Rb K Rb, ×1, 16.93, +62.1
K Tl Tl K Tl K Rb Rb Rb, ×1, 17.00, +61.8
Rb K Tl Rb Tl K Rb K Tl, ×1, 16.94, +61.2
Rb Rb Tl K Rb Tl Tl K K, ×1, 16.95, +61.8, left the framework
K Rb Tl K Tl K Rb Rb Tl, ×1, 17.11, +59.1
Tl K Rb Rb Tl K Rb K Tl, ×1, 16.98, +60.3
Tl Rb Rb K Tl K Rb K Tl, ×1, 17.13, +61.0
K K Tl Rb Tl K Rb Rb Tl, ×1, 17.08, +60.2
Tl K Tl K Tl K Rb Rb Rb, ×1, 16.81, +60.4
Tl Tl Rb K Tl K Rb Rb K, ×1, 16.89, +61.0
Tl Tl K Rb Tl K Rb K Rb, ×1, 16.93, +62.1
Rb K K K Tl Tl Tl Rb Rb, ×1, 16.81, +62.2
Rb Tl K K Tl Rb Rb Tl K, ×1, 16.78, +62.0, left the framework
K Rb K Rb Tl K Rb Tl Tl, ×1, 17.07, +61.1
K Rb K Rb Tl Tl Tl K Rb, ×1, 16.94, +61.9
K Rb K Rb Tl K Tl Rb Tl, ×1, 17.10, +58.9
Tl Rb Rb K Tl Rb Tl K K, ×1, 17.05, +61.8
Rb Rb K Rb Tl K Tl K Tl, ×1, 17.07, +60.8
Tl K K K Tl Rb Tl Rb Rb, ×1, 16.95, +61.1
Tl K Rb K Tl K Tl Rb Rb, ×1, 16.95, +58.7
K Tl K Rb Tl K Tl Rb Rb, ×1, 17.02, +61.8
K Rb Tl Rb Tl K Tl K Rb, ×1, 17.18, +58.9
Rb K Tl K Tl K Tl Rb Rb, ×1, 16.90, +59.7
K Rb K Tl Tl K Tl Rb Rb, ×1, 16.96, +61.5
Tl K K K Tl Tl Rb Rb Rb, ×1, 16.87, +61.9
K K Rb K Tl Rb Tl Rb Tl, ×1, 17.06, +62.0
Tl K Rb Rb Rb K Tl K Tl, ×1, 16.85, +61.1, left the framework

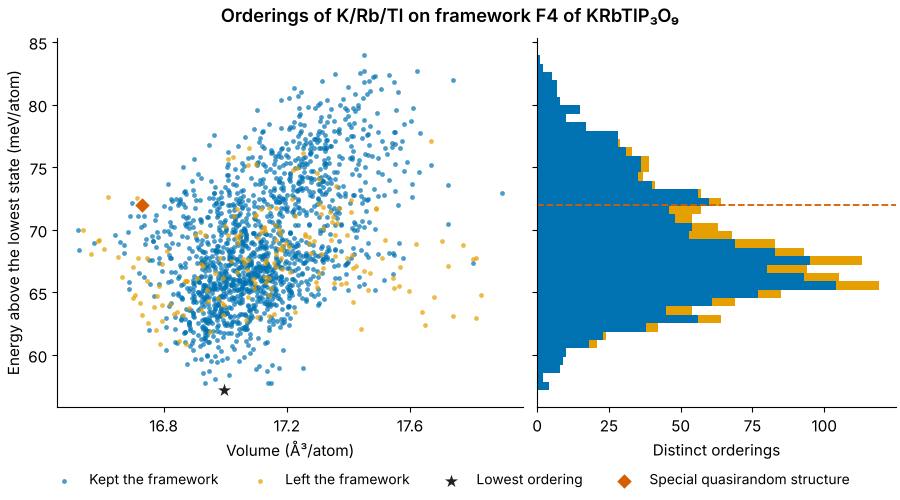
The 1,680 distinct orderings of K/Rb/Tl in the 45-atom cell of framework F4 lie from +57.2 to +84.0 meV/atom once relaxed. The special quasirandom structure lies at +71.9. The mean over all arrangements is +68.8. In 182 the atoms left the framework.
